# Infrared spectrum and reflectivity: Cs2SrRhCl7, polymorph S1

The nominal charges in Cs2SrRhCl7 are Cs +1, Sr +2, Rh +3 and Cl -1.

## The lines

A vibration absorbs infrared light if it moves charge. Its dipole p is the sum over the atoms of the Born charge times the mass-weighted eigenvector over the root of the mass. The modes are from r²SCAN+rVV10 and the Born charges from r²SCAN, both in our DFT code. A line's strength, averaged over directions, is 974.88 |p|² in km/mol of cells, with p in e/√amu. For the strongest, at 312 cm⁻¹ (B), that is 974.88 × 0.24534 = 239.2 km/mol, or 119.6 for each of the cell's 2 formula units.

The log of the vibrations tells of the occupations.

| cm⁻¹ | µm | Symmetry | Strength (km/mol per formula unit) | Share of all (%) | Share along x, y, z (%) | Kinetic energy and motion |
| --- | --- | --- | --- | --- | --- | --- |
| 11.9 | 838.6 | A (∥ b) | 0 | 0.0 | 0 100 0 | Cs 53%, Cl 39% |
| 15.5 | 646.0 | B (⊥ b) | 46.8 | 5.1 | 100 0 0 | Cl 61%, Cs 22%, Sr 16% |
| 29.0 | 345.3 | A (∥ b) | 7.02 | 0.8 | 0 100 0 | Cl 86% |
| 32.4 | 308.7 | B (⊥ b) | 0.106 | 0.0 | 0 0 100 | Cs 43%, Cl 34%, Rh 17% |
| 33.6 | 297.8 | A (∥ b) | 0.0001 | 0.0 | 0 100 0 | Cl 57%, Sr 31% |
| 36.5 | 273.9 | B (⊥ b) | 44.8 | 4.9 | 100 0 0 | Cs 68%, Cl 29% |
| 44.2 | 226.3 | A (∥ b) | 0 | 0.0 | 0 100 0 | Cl 66% |
| 47.1 | 212.1 | A (∥ b) | 0.120 | 0.0 | 0 100 0 | Cs 83% |
| 52.1 | 191.9 | A (∥ b) | 0 | 0.0 | 0 100 0 | Cs 51%, Cl 38% |
| 52.3 | 191.2 | B (⊥ b) | 0.0636 | 0.0 | 0 0 100 | Cs 94% |
| 57.0 | 175.4 | A (∥ b) | 0.0981 | 0.0 | 0 100 0 | Cs 99% |
| 58.7 | 170.2 | B (⊥ b) | 1.79 | 0.2 | 100 0 0 | Cl 34%, Sr 33%, Cs 33% |
| 63.8 | 156.7 | A (∥ b) | 0.0001 | 0.0 | 0 100 0 | Cs 56%, Cl 22% |
| 67.5 | 148.3 | A (∥ b) | 6.89 | 0.8 | 0 100 0 | Cs 53%, Sr 22%, Cl 22% |
| 69.7 | 143.6 | B (⊥ b) | 15.5 | 1.7 | 0 0 100 | Cs 90% |
| 71.7 | 139.5 | A (∥ b) | 2.17 | 0.2 | 0 100 0 | Cs 78%, Cl 16% |
| 73.9 | 135.2 | B (⊥ b) | 3.36 | 0.4 | 0 0 100 | Cs 41%, Cl 38% |
| 75.8 | 131.9 | A (∥ b) | 14.4 | 1.6 | 0 100 0 | Cl 48%, Rh 31%; shifts RhCl₆ groups |
| 76.6 | 130.6 | B (⊥ b) | 7.95 | 0.9 | 0 0 100 | Cs 49%, Cl 26%, Sr 18% |
| 76.7 | 130.3 | B (⊥ b) | 0.0940 | 0.0 | 5 0 95 | Cl 57%, Cs 24% |
| 78.8 | 127.0 | B (⊥ b) | 0.0863 | 0.0 | 0 0 100 | Cl 68%, Cs 17%; turns RhCl₆ groups |
| 79.0 | 126.6 | A (∥ b) | 31.4 | 3.4 | 0 100 0 | Cl 55%, Cs 21% |
| 100.7 | 99.3 | B (⊥ b) | 28.1 | 3.1 | 0 0 100 | Cl 50%, Rh 21%, Cs 18% |
| 103.8 | 96.4 | B (⊥ b) | 1.00 | 0.1 | 100 0 0 | Cl 99%; turns RhCl₆ groups |
| 104.1 | 96.1 | A (∥ b) | 7.88 | 0.9 | 0 100 0 | Cl 62%, Sr 31% |
| 104.3 | 95.9 | A (∥ b) | 0.0001 | 0.0 | 0 100 0 | Cl 99%; turns RhCl₆ groups |
| 113.1 | 88.4 | B (⊥ b) | 23.5 | 2.6 | 0 0 100 | Cl 50%, Sr 42% |
| 113.9 | 87.8 | A (∥ b) | 0 | 0.0 | 0 100 0 | Cl 52%, Sr 29% |
| 116.4 | 85.9 | B (⊥ b) | 79.6 | 8.7 | 100 0 0 | Cl 56%, Sr 24% |
| 129.7 | 77.1 | B (⊥ b) | 17.5 | 1.9 | 0 0 100 | Sr 54%, Cl 43% |
| 143.5 | 69.7 | A (∥ b) | 0.941 | 0.1 | 0 100 0 | Sr 73%, Cl 16% |
| 148.7 | 67.2 | A (∥ b) | 0.0001 | 0.0 | 0 100 0 | Cl 97%; bends RhCl₆ groups |
| 149.8 | 66.8 | B (⊥ b) | 0.0592 | 0.0 | 100 0 0 | Cl 97%; bends RhCl₆ groups |
| 153.9 | 65.0 | A (∥ b) | 0.473 | 0.1 | 0 100 0 | Cl 97%; bends RhCl₆ groups |
| 155.5 | 64.3 | B (⊥ b) | 0.159 | 0.0 | 0 0 100 | Cl 93%; bends RhCl₆ groups |
| 164.1 | 60.9 | A (∥ b) | 0.0024 | 0.0 | 0 100 0 | Cl 100%; bends RhCl₆ groups |
| 164.8 | 60.7 | B (⊥ b) | 0.0121 | 0.0 | 100 0 0 | Cl 100%; bends RhCl₆ groups |
| 170.3 | 58.7 | A (∥ b) | 4.36 | 0.5 | 0 100 0 | Cl 95%; bends RhCl₆ groups |
| 172.3 | 58.0 | B (⊥ b) | 0.175 | 0.0 | 0 0 100 | Cl 91%; bends RhCl₆ groups |
| 186.8 | 53.5 | B (⊥ b) | 3.42 | 0.4 | 100 0 0 | Cl 94%; bends RhCl₆ groups |
| 188.3 | 53.1 | A (∥ b) | 0.0504 | 0.0 | 0 100 0 | Cl 90%; bends RhCl₆ groups |
| 188.4 | 53.1 | A (∥ b) | 0.0086 | 0.0 | 0 100 0 | Cl 92%; bends RhCl₆ groups |
| 188.8 | 53.0 | B (⊥ b) | 0.0253 | 0.0 | 2 0 98 | Cl 91%; bends RhCl₆ groups |
| 196.6 | 50.9 | A (∥ b) | 0.0001 | 0.0 | 0 100 0 | Cl 89%; bends RhCl₆ groups |
| 196.8 | 50.8 | B (⊥ b) | 24.2 | 2.6 | 100 0 0 | Cl 89%; bends RhCl₆ groups |
| 198.1 | 50.5 | A (∥ b) | 24.2 | 2.6 | 0 100 0 | Cl 89% |
| 204.6 | 48.9 | B (⊥ b) | 0.474 | 0.1 | 0 0 100 | Cl 89%; bends RhCl₆ groups |
| 206.0 | 48.5 | A (∥ b) | 42.9 | 4.7 | 0 100 0 | Cl 84%; bends RhCl₆ groups |
| 212.1 | 47.2 | B (⊥ b) | 14.7 | 1.6 | 0 0 100 | Cl 90%; bends RhCl₆ groups |
| 215.7 | 46.4 | A (∥ b) | 3.63 | 0.4 | 0 100 0 | Cl 86%; bends RhCl₆ groups |
| 237.0 | 42.2 | B (⊥ b) | 103 | 11.3 | 0 0 100 | Cl 87% |
| 274.2 | 36.5 | B (⊥ b) | 0.104 | 0.0 | 100 0 0 | Cl 100%; stretches Rh–Cl out of phase |
| 274.2 | 36.5 | A (∥ b) | 0.0001 | 0.0 | 0 100 0 | Cl 100%; stretches Rh–Cl out of phase |
| 286.1 | 34.9 | A (∥ b) | 0.0416 | 0.0 | 0 100 0 | Cl 99%; stretches Rh–Cl out of phase |
| 287.1 | 34.8 | B (⊥ b) | 23.3 | 2.5 | 0 0 100 | Cl 97%; stretches Rh–Cl out of phase |
| 307.7 | 32.5 | B (⊥ b) | 23.2 | 2.5 | 0 0 100 | Cl 96%; stretches Rh–Cl |
| 308.6 | 32.4 | A (∥ b) | 0.181 | 0.0 | 0 100 0 | Cl 96%; stretches Rh–Cl |
| 311.0 | 32.1 | A (∥ b) | 0.0001 | 0.0 | 0 100 0 | Rh 52%, Cl 48%; stretches Rh–Cl out of phase |
| 312.4 | 32.0 | B (⊥ b) | 120 | 13.0 | 100 0 0 | Rh 52%, Cl 48%; stretches Rh–Cl out of phase |
| 321.1 | 31.1 | B (⊥ b) | 0.241 | 0.0 | 0 0 100 | Cl 54%, Rh 46%; stretches Rh–Cl out of phase |
| 322.3 | 31.0 | A (∥ b) | 97.1 | 10.6 | 0 100 0 | Cl 53%, Rh 46%; stretches Rh–Cl out of phase |
| 324.3 | 30.8 | B (⊥ b) | 90.3 | 9.8 | 0 0 100 | Cl 59%, Rh 41%; stretches Rh–Cl out of phase |
| 326.5 | 30.6 | A (∥ b) | 0.0258 | 0.0 | 0 100 0 | Cl 58%, Rh 41%; stretches Rh–Cl out of phase |

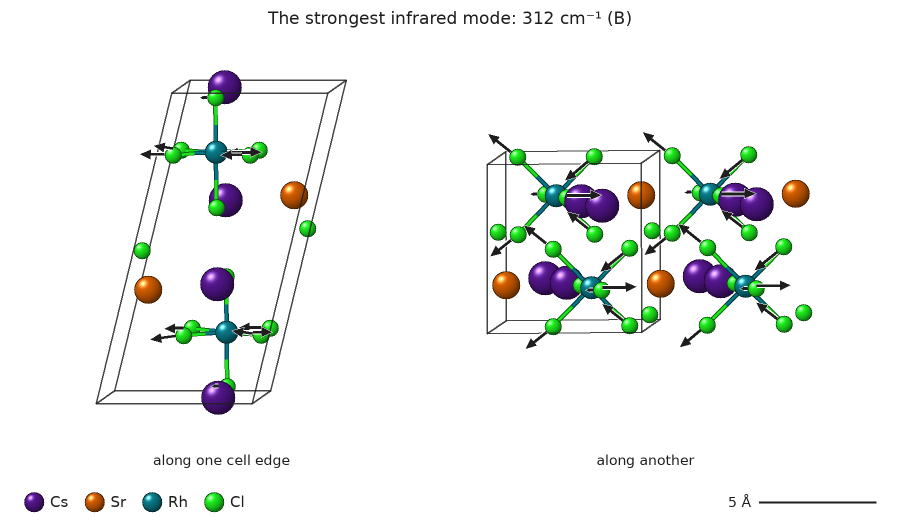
The strongest infrared mode of polymorph S1 of Cs2SrRhCl7, at 312 cm⁻¹ (B). Its kinetic energy and motion: Rh 52%, Cl 48%; stretches Rh–Cl out of phase. The arrows give the atoms' displacements, much enlarged and seen along two edges of the cell. Those under 15% of the largest are left out.

## The spectrum

A line's oscillator tensor is S(αβ) = 4π(e²/4πε₀) p(α) p(β)/V, with e²/4πε₀ = 14.400 eV Å and V = 646.29 Å³, times 521.47² to put it in cm⁻². With ε∞, from the permittivity's run, in the last row:

| cm⁻¹ | S xx | yy | zz | yz | xz | xy |
| --- | --- | --- | --- | --- | --- | --- |
| 11.9 | 0 | 0 | 0 | 0 | 0 | 0 |
| 15.5 | 7306 | 0 | 0 | 0 | 0 | 0 |
| 29.0 | 0 | 1096 | 0 | 0 | 0 | 0 |
| 32.4 | 0 | 0 | 17 | 0 | 1 | 0 |
| 33.6 | 0 | 0 | 0 | 0 | 0 | 0 |
| 36.5 | 7001 | 0 | 0 | 0 | -24 | 0 |
| 44.2 | 0 | 0 | 0 | 0 | 0 | 0 |
| 47.1 | 0 | 19 | 0 | 0 | 0 | 0 |
| 52.1 | 0 | 0 | 0 | 0 | 0 | 0 |
| 52.3 | 0 | 0 | 10 | 0 | 0 | 0 |
| 57.0 | 0 | 15 | 0 | 0 | 0 | 0 |
| 58.7 | 279 | 0 | 0 | 0 | 1 | 0 |
| 63.8 | 0 | 0 | 0 | 0 | 0 | 0 |
| 67.5 | 0 | 1076 | 0 | 0 | 0 | 0 |
| 69.7 | 0 | 0 | 2426 | 0 | -5 | 0 |
| 71.7 | 0 | 340 | 0 | 0 | 0 | 0 |
| 73.9 | 0 | 0 | 524 | 0 | 2 | 0 |
| 75.8 | 0 | 2252 | 0 | 0 | 0 | 0 |
| 76.6 | 0 | 0 | 1241 | 0 | 9 | 0 |
| 76.7 | 1 | 0 | 14 | 0 | -3 | 0 |
| 78.8 | 0 | 0 | 13 | 0 | 0 | 0 |
| 79.0 | 0 | 4909 | 0 | 0 | 0 | 0 |
| 100.7 | 0 | 0 | 4386 | 0 | 1 | 0 |
| 103.8 | 157 | 0 | 0 | 0 | 1 | 0 |
| 104.1 | 0 | 1230 | 0 | 0 | 0 | 0 |
| 104.3 | 0 | 0 | 0 | 0 | 0 | 0 |
| 113.1 | 0 | 0 | 3673 | 0 | -26 | 0 |
| 113.9 | 0 | 0 | 0 | 0 | 0 | 0 |
| 116.4 | 12436 | 0 | 0 | 0 | -11 | 0 |
| 129.7 | 0 | 0 | 2730 | 0 | 14 | 0 |
| 143.5 | 0 | 147 | 0 | 0 | 0 | 0 |
| 148.7 | 0 | 0 | 0 | 0 | 0 | 0 |
| 149.8 | 9 | 0 | 0 | 0 | 1 | 0 |
| 153.9 | 0 | 74 | 0 | 0 | 0 | 0 |
| 155.5 | 0 | 0 | 25 | 0 | 0 | 0 |
| 164.1 | 0 | 0 | 0 | 0 | 0 | 0 |
| 164.8 | 2 | 0 | 0 | 0 | 0 | 0 |
| 170.3 | 0 | 682 | 0 | 0 | 0 | 0 |
| 172.3 | 0 | 0 | 27 | 0 | 0 | 0 |
| 186.8 | 534 | 0 | 0 | 0 | -6 | 0 |
| 188.3 | 0 | 8 | 0 | 0 | 0 | 0 |
| 188.4 | 0 | 1 | 0 | 0 | 0 | 0 |
| 188.8 | 0 | 0 | 4 | 0 | 1 | 0 |
| 196.6 | 0 | 0 | 0 | 0 | 0 | 0 |
| 196.8 | 3778 | 0 | 0 | 0 | 0 | 0 |
| 198.1 | 0 | 3784 | 0 | 0 | 0 | 0 |
| 204.6 | 0 | 0 | 74 | 0 | 0 | 0 |
| 206.0 | 0 | 6702 | 0 | 0 | 0 | 0 |
| 212.1 | 0 | 0 | 2291 | 0 | 8 | 0 |
| 215.7 | 0 | 567 | 0 | 0 | 0 | 0 |
| 237.0 | 0 | 0 | 16151 | 0 | 33 | 0 |
| 274.2 | 16 | 0 | 0 | 0 | 0 | 0 |
| 274.2 | 0 | 0 | 0 | 0 | 0 | 0 |
| 286.1 | 0 | 6 | 0 | 0 | 0 | 0 |
| 287.1 | 0 | 0 | 3643 | 0 | 21 | 0 |
| 307.7 | 1 | 0 | 3627 | 0 | -61 | 0 |
| 308.6 | 0 | 28 | 0 | 0 | 0 | 0 |
| 311.0 | 0 | 0 | 0 | 0 | 0 | 0 |
| 312.4 | 18680 | 0 | 0 | 0 | -10 | 0 |
| 321.1 | 0 | 0 | 38 | 0 | 0 | 0 |
| 322.3 | 0 | 15170 | 0 | 0 | 0 | 0 |
| 324.3 | 0 | 0 | 14101 | 0 | 28 | 0 |
| 326.5 | 0 | 4 | 0 | 0 | 0 | 0 |
| ε∞ | 3.114 | 2.918 | 3.068 | 0.000 | -0.001 | 0.000 |

Each line is a damped oscillator, which adds S/(ω₀² − ω² − iγω) to ε∞. A harmonic calculation gives no γ, so for drawing and tabulating the curves it is set to 3 cm⁻¹ plus 2% of ω₀, which is a setting and not a result. The peaks' heights rest on that, and their areas don't. With the complex index N = √ε, the reflectivity at normal incidence is |(N − 1)/(N + 1)|² and the absorption coefficient is 4πω Im N, with ω in cm⁻¹. Where a line is strong enough for its longitudinal frequency to lie well above it compared with the damping, the real part of the permittivity along its polarisation is negative over much of the range between the two, so light of that polarisation is strongly reflected there (a reststrahlen band), with a peak reflectivity that depends on the assumed damping. The permittivity has off-diagonal entries, which mix the polarisations, so these curves from its diagonal are approximate.

| cm⁻¹ | ε xx (real, imaginary) | ε yy (real, imaginary) | ε zz (real, imaginary) | Reflectivity along x, y, z (%) | Mean absorption (cm⁻¹) |
| --- | --- | --- | --- | --- | --- |
| 4 | 42.31, 1.99 | 6.31, 0.03 | 5.34, 0.00 | 53.8 18.5 15.7 | 2.67 |
| 8 | 50.63, 6.27 | 6.40, 0.06 | 5.36, 0.01 | 57.0 18.8 15.7 | 15.2 |
| 12 | 75.50, 27.30 | 6.59, 0.11 | 5.38, 0.02 | 64.3 19.3 15.8 | 79.0 |
| 16 | -28.04, 126.26 | 6.91, 0.21 | 5.41, 0.02 | 80.3 20.2 15.9 | 597 |
| 20 | -26.99, 16.67 | 7.53, 0.43 | 5.45, 0.03 | 82.8 21.7 16.0 | 461 |
| 24 | -6.96, 5.95 | 8.92, 1.27 | 5.51, 0.04 | 65.8 25.1 16.2 | 308 |
| 28 | 3.78, 4.58 | 9.83, 8.47 | 5.60, 0.06 | 22.3 34.8 16.5 | 270 |
| 32 | 15.10, 8.86 | 1.05, 2.71 | 5.65, 0.19 | 39.2 16.3 16.6 | 282 |
| 36 | 11.18, 49.21 | 3.23, 0.71 | 5.67, 0.09 | 64.5 8.7 16.7 | 701 |
| 40 | -20.68, 11.73 | 4.22, 0.37 | 5.82, 0.09 | 81.7 12.0 17.1 | 808 |
| 44 | -10.39, 3.36 | 4.85, 0.30 | 5.99, 0.11 | 84.1 14.1 17.6 | 618 |
| 48 | -5.70, 1.63 | 5.26, 0.35 | 6.22, 0.15 | 82.3 15.5 18.3 | 506 |
| 52 | -3.01, 1.05 | 5.78, 0.32 | 6.50, 0.25 | 75.2 17.1 19.1 | 409 |
| 56 | -1.12, 1.07 | 6.42, 0.47 | 6.90, 0.32 | 46.8 18.9 20.2 | 307 |
| 60 | -1.01, 1.30 | 7.28, 0.71 | 7.60, 0.55 | 40.2 21.2 21.9 | 348 |
| 64 | 0.01, 0.53 | 8.83, 1.72 | 8.90, 1.31 | 19.4 25.2 25.1 | 273 |
| 68 | 0.86, 0.36 | 7.73, 4.82 | 10.55, 5.65 | 1.0 27.1 31.8 | 531 |
| 72 | 1.52, 0.30 | 9.10, 4.80 | 3.76, 5.39 | 1.4 28.9 25.0 | 627 |
| 76 | 2.07, 0.27 | 8.51, 12.15 | 3.23, 5.26 | 3.4 39.7 24.6 | 982 |
| 80 | 2.57, 0.25 | -4.98, 12.83 | 2.08, 1.82 | 5.5 55.8 9.5 | 1248 |
| 84 | 3.04, 0.26 | -3.50, 2.91 | 3.65, 0.82 | 7.4 58.6 10.5 | 808 |
| 88 | 3.52, 0.28 | -0.90, 1.16 | 4.80, 0.70 | 9.4 39.8 14.2 | 489 |
| 92 | 4.03, 0.34 | 0.50, 0.68 | 5.99, 0.97 | 11.3 5.8 18.0 | 268 |
| 96 | 4.65, 0.44 | 1.47, 0.57 | 7.76, 2.24 | 13.5 2.2 23.4 | 295 |
| 100 | 5.45, 0.68 | 2.36, 0.90 | 6.77, 8.49 | 16.2 6.0 33.3 | 781 |
| 104 | 6.36, 1.24 | 1.74, 2.51 | 1.10, 3.73 | 19.2 13.4 21.5 | 975 |
| 108 | 8.05, 1.97 | 0.90, 0.83 | 3.66, 2.34 | 23.8 3.8 14.4 | 603 |
| 112 | 11.32, 5.49 | 1.51, 0.33 | 4.29, 5.86 | 32.5 1.5 26.5 | 1008 |
| 116 | 5.32, 19.72 | 1.89, 0.20 | -0.23, 3.17 | 49.8 2.6 26.5 | 2005 |
| 120 | -6.94, 7.09 | 2.15, 0.15 | 1.39, 1.25 | 63.5 3.6 5.8 | 1731 |
| 124 | -3.53, 2.23 | 2.36, 0.12 | 2.77, 1.22 | 64.0 4.5 8.4 | 1225 |
| 128 | -1.57, 1.04 | 2.53, 0.10 | 3.44, 3.10 | 56.9 5.2 16.7 | 1136 |
| 132 | -0.45, 0.60 | 2.67, 0.10 | 0.30, 2.40 | 38.7 5.8 18.9 | 1015 |
| 136 | 0.26, 0.40 | 2.82, 0.10 | 1.04, 0.77 | 9.7 6.4 3.0 | 406 |
| 140 | 0.77, 0.29 | 2.96, 0.15 | 1.69, 0.38 | 1.1 7.0 2.2 | 206 |
| 144 | 1.15, 0.22 | 2.96, 0.25 | 2.10, 0.25 | 0.4 7.1 3.5 | 158 |
| 148 | 1.45, 0.19 | 3.02, 0.15 | 2.39, 0.18 | 1.0 7.3 4.6 | 111 |
| 152 | 1.69, 0.16 | 3.16, 0.16 | 2.61, 0.15 | 1.8 7.9 5.6 | 97.9 |
| 156 | 1.90, 0.14 | 3.22, 0.16 | 2.78, 0.15 | 2.6 8.1 6.3 | 90.3 |
| 160 | 2.09, 0.12 | 3.37, 0.15 | 2.92, 0.12 | 3.4 8.7 6.9 | 79.5 |
| 164 | 2.26, 0.12 | 3.57, 0.22 | 3.07, 0.10 | 4.1 9.5 7.5 | 89.1 |
| 168 | 2.43, 0.12 | 3.73, 0.52 | 3.20, 0.10 | 4.8 10.4 8.0 | 143 |
| 172 | 2.60, 0.14 | 3.31, 0.61 | 3.31, 0.12 | 5.5 8.9 8.5 | 174 |
| 176 | 2.79, 0.17 | 3.47, 0.30 | 3.41, 0.11 | 6.3 9.2 8.9 | 119 |
| 180 | 3.02, 0.25 | 3.75, 0.27 | 3.53, 0.11 | 7.3 10.2 9.3 | 127 |
| 184 | 3.29, 0.49 | 4.07, 0.33 | 3.66, 0.11 | 8.6 11.4 9.8 | 190 |
| 188 | 3.26, 0.79 | 4.48, 0.52 | 3.79, 0.13 | 9.0 13.0 10.4 | 294 |
| 192 | 3.63, 1.13 | 5.09, 1.00 | 3.94, 0.15 | 10.9 15.4 10.9 | 443 |
| 196 | 3.00, 2.73 | 5.51, 2.58 | 4.12, 0.19 | 14.8 19.1 11.6 | 1075 |
| 200 | 1.14, 1.54 | 3.76, 3.35 | 4.35, 0.27 | 8.2 18.0 12.4 | 1244 |
| 204 | 1.51, 0.57 | 3.69, 4.26 | 4.63, 0.45 | 2.2 21.1 13.5 | 1125 |
| 208 | 1.87, 0.28 | 0.20, 3.84 | 4.95, 0.87 | 2.7 26.0 14.9 | 1437 |
| 212 | 2.11, 0.18 | 0.44, 1.54 | 4.44, 1.74 | 3.5 12.6 14.7 | 1090 |
| 216 | 2.28, 0.13 | 0.95, 0.99 | 3.96, 1.00 | 4.2 4.8 11.8 | 679 |
| 220 | 2.41, 0.10 | 1.26, 0.51 | 4.52, 0.72 | 4.7 1.5 13.3 | 392 |
| 224 | 2.51, 0.08 | 1.61, 0.30 | 5.21, 0.88 | 5.1 1.7 15.7 | 313 |
| 228 | 2.60, 0.07 | 1.87, 0.20 | 6.13, 1.49 | 5.5 2.5 18.9 | 376 |
| 232 | 2.68, 0.06 | 2.05, 0.15 | 7.29, 3.40 | 5.8 3.2 24.0 | 666 |
| 236 | 2.75, 0.06 | 2.20, 0.12 | 5.19, 8.35 | 6.1 3.8 32.8 | 1562 |
| 240 | 2.82, 0.06 | 2.31, 0.10 | -1.10, 5.54 | 6.4 4.3 37.6 | 1895 |
| 244 | 2.88, 0.06 | 2.41, 0.08 | -0.48, 2.12 | 6.7 4.7 26.6 | 1222 |
| 248 | 2.94, 0.06 | 2.50, 0.07 | 0.55, 1.03 | 6.9 5.1 7.8 | 620 |
| 252 | 3.01, 0.06 | 2.57, 0.07 | 1.24, 0.62 | 7.2 5.4 2.0 | 325 |
| 256 | 3.07, 0.06 | 2.64, 0.06 | 1.72, 0.43 | 7.5 5.7 2.4 | 214 |
| 260 | 3.14, 0.07 | 2.71, 0.06 | 2.07, 0.33 | 7.8 6.0 3.5 | 166 |
| 264 | 3.21, 0.08 | 2.78, 0.06 | 2.37, 0.28 | 8.0 6.2 4.7 | 145 |
| 268 | 3.29, 0.09 | 2.84, 0.06 | 2.62, 0.27 | 8.4 6.5 5.7 | 141 |
| 272 | 3.37, 0.10 | 2.90, 0.07 | 2.88, 0.29 | 8.7 6.8 6.8 | 151 |
| 276 | 3.46, 0.12 | 2.97, 0.07 | 3.15, 0.36 | 9.1 7.1 7.9 | 180 |
| 280 | 3.58, 0.14 | 3.04, 0.08 | 3.46, 0.57 | 9.5 7.4 9.4 | 250 |
| 284 | 3.72, 0.18 | 3.12, 0.09 | 3.65, 1.15 | 10.1 7.7 11.0 | 440 |
| 288 | 3.89, 0.24 | 3.21, 0.11 | 2.84, 1.59 | 10.8 8.0 9.9 | 660 |
| 292 | 4.12, 0.33 | 3.31, 0.13 | 2.60, 0.89 | 11.6 8.5 6.8 | 476 |
| 296 | 4.43, 0.49 | 3.44, 0.17 | 2.98, 0.62 | 12.8 9.0 7.6 | 423 |
| 300 | 4.88, 0.81 | 3.60, 0.23 | 3.40, 0.70 | 14.6 9.6 9.3 | 540 |
| 304 | 5.51, 1.53 | 3.81, 0.33 | 3.74, 1.15 | 17.3 10.5 11.3 | 892 |
| 308 | 6.00, 3.45 | 4.10, 0.51 | 3.34, 1.74 | 21.8 11.7 11.6 | 1632 |
| 312 | 3.25, 6.44 | 4.51, 0.89 | 3.17, 1.35 | 28.5 13.5 10.0 | 2597 |
| 316 | -0.35, 3.98 | 5.03, 1.81 | 3.77, 1.51 | 29.8 16.4 12.2 | 2982 |
| 320 | -0.05, 1.73 | 4.59, 4.05 | 4.24, 2.78 | 19.7 21.2 16.9 | 3303 |
| 324 | 0.60, 0.88 | 1.05, 4.41 | 2.29, 4.72 | 6.2 24.7 23.3 | 4096 |
| 328 | 1.07, 0.52 | 0.22, 2.03 | -0.06, 2.90 | 1.5 17.7 24.1 | 3321 |
| 332 | 1.40, 0.34 | 0.72, 0.96 | 0.22, 1.32 | 1.2 5.8 14.0 | 1923 |
| 336 | 1.63, 0.24 | 1.15, 0.53 | 0.73, 0.70 | 1.7 1.5 3.8 | 1004 |
| 340 | 1.80, 0.18 | 1.45, 0.34 | 1.11, 0.43 | 2.2 1.3 1.1 | 580 |
| 344 | 1.94, 0.14 | 1.67, 0.23 | 1.38, 0.29 | 2.7 1.8 1.0 | 380 |
| 348 | 2.04, 0.11 | 1.82, 0.17 | 1.57, 0.21 | 3.2 2.3 1.4 | 271 |
| 352 | 2.13, 0.09 | 1.94, 0.13 | 1.73, 0.16 | 3.5 2.8 1.9 | 205 |
| 356 | 2.21, 0.08 | 2.04, 0.10 | 1.85, 0.13 | 3.8 3.1 2.4 | 161 |
| 360 | 2.27, 0.06 | 2.11, 0.08 | 1.95, 0.11 | 4.1 3.4 2.8 | 131 |
| 364 | 2.32, 0.06 | 2.18, 0.07 | 2.03, 0.09 | 4.3 3.7 3.1 | 109 |
| 368 | 2.37, 0.05 | 2.23, 0.06 | 2.10, 0.07 | 4.5 3.9 3.4 | 93.0 |
| 372 | 2.41, 0.04 | 2.28, 0.05 | 2.16, 0.06 | 4.7 4.1 3.6 | 80.3 |
| 376 | 2.45, 0.04 | 2.32, 0.04 | 2.21, 0.06 | 4.8 4.3 3.8 | 70.2 |
| 380 | 2.48, 0.03 | 2.35, 0.04 | 2.26, 0.05 | 5.0 4.4 4.0 | 62.1 |
| 384 | 2.51, 0.03 | 2.38, 0.03 | 2.30, 0.04 | 5.1 4.6 4.2 | 55.4 |

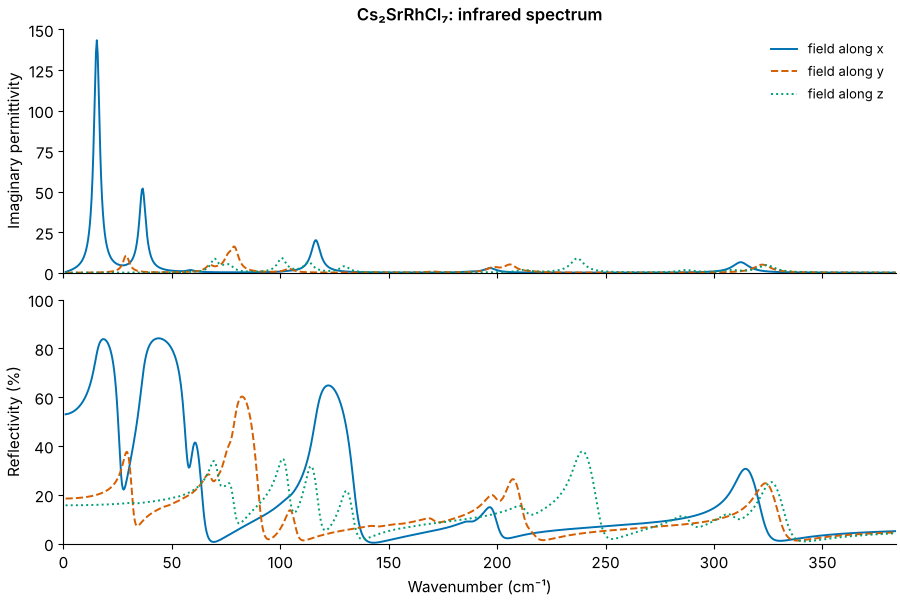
The imaginary permittivity (top) and the reflectivity at normal incidence (bottom) of polymorph S1 of Cs2SrRhCl7, for light polarised along each Cartesian axis. Each line has an assumed width of 3 cm⁻¹ plus 2% of its frequency.

Without damping, the widest bands of negative permittivity are 37–57 cm⁻¹ along x; 79–90 cm⁻¹ along y; 237–247 cm⁻¹ along z.

## Error bars

The whole strength is 918 ± 75 km/mol per formula unit. Worked out again, it changes by 74.3 with the Born charges raised by the program's estimate of their error. With the field's response in HSE06 instead it is 961 km/mol per formula unit, which the error bar leaves out.

The error bars are numerical, and rounded up. They leave out the functional's own error, which is usually the larger, and all effects of temperature.

## Limits

Widths are assumed. Overtones, combinations, free carriers and the shifts that a powder's grains cause are left out.
